# Phonon polaritons: ErCrInO5, polymorph F1

The nominal charges in ErCrInO5 are Er +3, Cr +6, In +1 and O -2.

The state of this polymorph that was run is F1-1.

The modes are from r²SCAN+rVV10 with a Hubbard U of 4.77 eV on Cr, and the response to a field from HSE06, in our DFT code. The log of the vibrations tells of the spins, the U and the 4f electrons.

Light and a polar vibration of the same frequency mix into a phonon polariton. Its wave vector is k = 2πν√ε(ν), where ε(ν) is ε∞ plus each mode's S/(ν₀² − ν²). The strengths S follow from the Born charges and the modes, and are printed in the log of the infrared spectrum.

With ε∞ of 5.044, 4.142 and 4.669 along x, y and z, and without damping, these give the following. A dash marks a negative permittivity, at which no wave travels.

| cm⁻¹ | ε xx | ε yy | ε zz | k/2π along x, y, z's fields (cm⁻¹) |
| --- | --- | --- | --- | --- |
| 10.4 | 26.86 | 14.30 | 14.57 | 54 39 40 |
| 20.4 | 27.15 | 14.47 | 14.64 | 106 78 78 |
| 30.4 | 27.64 | 14.80 | 14.76 | 160 117 117 |
| 40.4 | 28.39 | 15.40 | 14.94 | 215 159 156 |
| 50.4 | 29.47 | 16.57 | 15.20 | 274 205 197 |
| 60.4 | 31.02 | 19.84 | 15.61 | 336 269 239 |
| 70.4 | 33.31 | 143.64 | 16.40 | 406 844 285 |
| 80.4 | 36.87 | 6.88 | 10.66 | 488 211 262 |
| 90.4 | 43.15 | 10.93 | 16.98 | 594 299 372 |
| 100.4 | 57.61 | 12.72 | -116.47 | 762 358 – |
| 110.4 | -15.47 | 14.36 | 17.18 | – 418 458 |
| 120.4 | -97.22 | 17.77 | 111.16 | – 508 1269 |
| 130.4 | 5.79 | -3.25 | 14.08 | 314 – 489 |
| 140.4 | 8.96 | 12.52 | 17.15 | 420 497 581 |
| 150.4 | 42.59 | 15.15 | 18.79 | 982 585 652 |
| 160.4 | -86.84 | 17.84 | 22.32 | – 678 758 |
| 170.4 | -10.12 | 23.06 | 30.23 | – 818 937 |
| 180.4 | 2.62 | 61.59 | 200.62 | 292 1416 2555 |
| 190.4 | 11.28 | 6.99 | 4.13 | 640 503 387 |
| 200.4 | 37.54 | 18.41 | 17.97 | 1228 860 849 |
| 210.4 | -3.09 | 38.18 | 43.61 | – 1300 1390 |
| 220.4 | 12.29 | 24.20 | -15.21 | 773 1084 – |
| 230.4 | -42.51 | -157.17 | 13.40 | – – 843 |
| 240.4 | 2.97 | -11.70 | 122.87 | 414 – 2665 |
| 250.4 | 8.28 | -4.38 | -15.66 | 720 – – |
| 260.4 | 12.15 | 1.09 | -2.56 | 908 272 – |
| 270.4 | 23.60 | 4.38 | 2.29 | 1314 566 409 |
| 280.4 | 8.66 | 7.07 | 5.49 | 825 746 657 |
| 290.4 | 13.72 | 9.91 | 8.91 | 1075 914 867 |
| 300.4 | 18.06 | 13.91 | 20.66 | 1277 1120 1365 |
| 310.4 | 2.65 | 23.03 | -2.03 | 506 1490 – |
| 320.4 | 17.16 | -609.96 | 5.12 | 1327 – 725 |
| 330.4 | 20.33 | 4.41 | -33.37 | 1490 693 – |
| 340.4 | 25.11 | 50.02 | 7.81 | 1706 2407 951 |
| 350.4 | 30.56 | -24.62 | 10.27 | 1937 – 1123 |
| 360.4 | 38.83 | -8.73 | 11.23 | 2246 – 1208 |
| 370.4 | 54.04 | -1.61 | 14.62 | 2723 – 1416 |
| 380.4 | 94.66 | -3.19 | 3.57 | 3701 – 719 |
| 390.4 | 197.87 | -0.22 | 12.70 | 5492 – 1391 |
| 400.4 | -141.82 | 1.38 | 16.28 | – 471 1616 |
| 410.4 | -50.99 | 2.62 | 21.54 | – 665 1905 |
| 420.4 | -17.52 | 3.79 | 30.49 | – 819 2321 |
| 430.4 | -19.97 | 2.92 | 26.40 | – 736 2211 |
| 440.4 | -11.35 | 5.49 | -322.27 | – 1032 – |
| 450.4 | -4.61 | 6.59 | -18.23 | – 1156 – |
| 460.4 | 5.45 | 3.62 | 2.08 | 1074 876 665 |
| 470.4 | -34.71 | 3.68 | 96.58 | – 903 4623 |
| 480.4 | -3.09 | 10.98 | -13.04 | – 1592 – |
| 490.4 | 7.94 | 18.81 | -2.07 | 1382 2127 – |
| 500.4 | 43.42 | 2700.98 | 9.38 | 3297 26006 1532 |
| 510.4 | -56.72 | -7.08 | -7.67 | – – – |
| 520.4 | -20.81 | 1.42 | -1.26 | – 620 – |
| 530.4 | -12.87 | 6.97 | 3.76 | – 1401 1028 |
| 540.4 | -8.90 | -1685.56 | 7.92 | – – 1521 |
| 550.4 | -6.11 | 8.71 | 1.19 | – 1624 601 |
| 560.4 | 2.82 | -0.23 | 12.46 | 940 – 1978 |
| 570.4 | 0.67 | 9.45 | 27.44 | 468 1753 2988 |
| 580.4 | -6.45 | 63.89 | -531.17 | – 4639 – |
| 590.4 | 2.85 | -10.64 | -19.60 | 997 – – |
| 600.4 | -11.38 | -0.32 | -4.98 | – – – |
| 610.4 | -5.65 | 7.69 | 15.10 | – 1692 2372 |
| 620.4 | -3.99 | 166.79 | -16.63 | – 8012 – |
| 630.4 | -3.02 | -11.24 | -11.64 | – – – |
| 640.4 | -2.31 | -7.58 | -4.51 | – – – |
| 650.4 | -1.72 | -4.11 | -0.56 | – – – |
| 660.4 | -1.07 | -2.35 | -1.58 | – – – |
| 670.4 | -1.28 | -0.74 | 0.99 | – – 667 |
| 680.4 | -0.74 | -2.10 | 26.87 | – – 3527 |
| 690.4 | -0.40 | -0.03 | -3.74 | – – – |
| 700.4 | -0.11 | -3.19 | -0.78 | – – – |
| 710.4 | 0.14 | 0.20 | 2.74 | 268 316 1176 |
| 720.4 | 0.37 | -172.24 | -7.14 | 439 – – |
| 730.4 | 0.58 | -0.55 | -2.09 | 556 – – |
| 740.4 | 0.77 | 0.15 | -0.98 | 650 291 – |
| 750.4 | 0.95 | 0.53 | -0.37 | 731 546 – |
| 760.4 | 1.11 | 0.80 | 0.06 | 802 680 189 |
| 770.4 | 1.26 | 1.02 | 0.40 | 866 778 484 |
| 780.4 | 1.40 | 1.20 | 0.67 | 925 856 639 |
| 790.4 | 1.54 | 1.36 | 0.90 | 980 923 751 |
| 800.4 | 1.66 | 1.50 | 1.11 | 1032 982 842 |
| 810.4 | 1.78 | 1.63 | 1.29 | 1081 1035 920 |
| 820.4 | 1.89 | 1.75 | 1.45 | 1128 1084 988 |
| 830.4 | 1.99 | 1.85 | 1.60 | 1172 1129 1049 |
| 840.4 | 2.09 | 1.95 | 1.73 | 1215 1172 1105 |
| 850.4 | 2.18 | 2.03 | 1.85 | 1257 1213 1158 |
| 860.4 | 2.27 | 2.12 | 1.97 | 1297 1251 1206 |
| 870.4 | 2.36 | 2.19 | 2.07 | 1336 1289 1252 |
| 880.4 | 2.44 | 2.26 | 2.17 | 1374 1324 1296 |
| 890.4 | 2.51 | 2.33 | 2.26 | 1411 1359 1338 |
| 900.4 | 2.58 | 2.39 | 2.34 | 1447 1392 1378 |
| 910.4 | 2.65 | 2.45 | 2.42 | 1483 1425 1417 |
| 920.4 | 2.72 | 2.50 | 2.50 | 1517 1457 1454 |
| 930.4 | 2.78 | 2.56 | 2.57 | 1551 1488 1491 |
| 940.4 | 2.84 | 2.61 | 2.63 | 1585 1518 1526 |

Where some of the whole tensor's principal values are negative and others positive the crystal is hyperbolic, and guides light on cones. These are the ranges over which the number of negative values stays the same, leaving out those narrower than 3 cm⁻¹:

| From (cm⁻¹) | To (cm⁻¹) | Signs |
| --- | --- | --- |
| 71 | 76 | one principal value negative |
| 117 | 121 | one principal value negative |
| 122 | 125 | one principal value negative |
| 134 | 138 | one principal value negative |
| 158 | 173 | one principal value negative |
| 173 | 178 | one principal value negative |
| 183 | 188 | two negative |
| 204 | 212 | one principal value negative |
| 217 | 223 | one principal value negative |
| 229 | 237 | two negative |
| 237 | 242 | one principal value negative |
| 243 | 258 | two negative |
| 258 | 265 | one principal value negative |
| 304 | 308 | one principal value negative |
| 320 | 329 | one principal value negative |
| 344 | 352 | one principal value negative |
| 352 | 372 | one principal value negative |
| 380 | 388 | one principal value negative |
| 394 | 421 | one principal value negative |
| 422 | 428 | one principal value negative |
| 430 | 439 | one principal value negative |
| 440 | 456 | two negative |
| 472 | 483 | two negative |
| 483 | 493 | one principal value negative |
| 501 | 505 | one principal value negative |
| 506 | 518 | all three negative |
| 521 | 540 | one principal value negative |
| 541 | 546 | two negative |
| 550 | 555 | one principal value negative |
| 555 | 560 | two negative |
| 561 | 570 | one principal value negative |
| 575 | 580 | one principal value negative |
| 582 | 588 | all three negative |
| 588 | 595 | two negative |
| 595 | 601 | all three negative |
| 601 | 605 | two negative |
| 605 | 614 | one principal value negative |
| 614 | 621 | two negative |
| 621 | 629 | all three negative |
| 630 | 634 | all three negative |
| 635 | 651 | all three negative |
| 652 | 664 | all three negative |
| 667 | 673 | two negative |
| 673 | 677 | one principal value negative |
| 677 | 681 | two negative |
| 682 | 690 | all three negative |
| 691 | 698 | two negative |
| 698 | 704 | all three negative |
| 705 | 709 | one principal value negative |
| 717 | 720 | one principal value negative |
| 720 | 737 | two negative |
| 737 | 759 | one principal value negative |

A flat face binds a surface polariton near where ε rises through −1, and a small sphere resonates where it rises through −2. Taking each axis as if it were isotropic, and leaving out crossings that lie within 1 cm⁻¹ of a mode with strength along that axis:

| Axis | ε = −1 (cm⁻¹) | ε = −2 (cm⁻¹) |
| --- | --- | --- |
| x | 129, 138, 177, 211, 237, 276, 310, 455, 482, 568, 587, 661, 675 | 129, 138, 176, 211, 236, 276, 310, 454, 481, 560, 567, 586, 646, 667 |
| y | 75, 131, 187, 217, 256, 328, 371, 387, 516, 545, 560, 599, 669, 685, 704, 727 | 75, 131, 187, 217, 254, 328, 370, 383, 515, 545, 559, 598, 633, 663, 681, 702, 724 |
| z | 122, 188, 263, 311, 380, 429, 459, 492, 517, 550, 604, 650, 663, 699, 740 | 122, 188, 261, 310, 379, 458, 490, 516, 550, 603, 649, 659, 695, 731 |

With a break of under 0.5 cm⁻¹ taken as none, the widest band in which ε is under −1 is 595.2–661.1 cm⁻¹ along x, 634.4–669.2 cm⁻¹ along y and 579.9–603.9 cm⁻¹ along z. Such a band can end within 1 cm⁻¹ of a mode, and so at a crossing that the table leaves out.

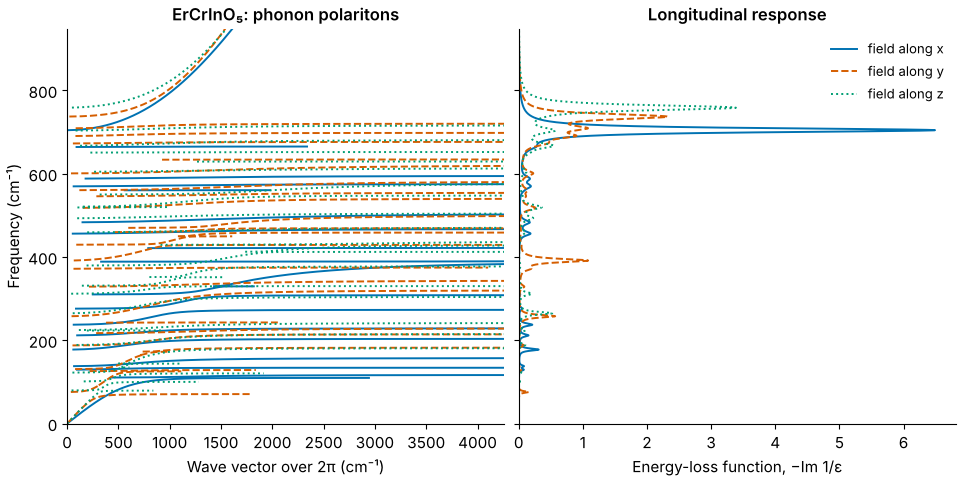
Left: the dispersion of light in polymorph F1 of ErCrInO5, without damping, for a field along each Cartesian axis. No wave travels where a curve is missing. Right: the energy-loss function with the assumed widths, which peaks at the longitudinal frequencies.

The widest ranges over which it is hyperbolic without a break, on a grid with steps of 0.16 cm⁻¹, are 518–560, 717–759 and 422–460 cm⁻¹.
